# The electronic structure of LaYb2Ge3F19, state by state (part 1 of 2)

The nominal charges in LaYb2Ge3F19 are La +3, Yb +2, Ge +4 and F -1. A search with a learned interatomic potential found its low states, of which a few were chosen to stand for the rest. The states were relaxed in DFT (VASP 6.6.1, r²SCAN+rVV10, PAW, a cutoff of 600 eV, no spin-orbit coupling and no U), keeping their symmetry. They were picked by the potential's energies, as the lowest states of the close polymorphs and of some unlike ones, with samples of the orderings, so some low states are left out. The relaxations used a coarser k-mesh than the final energies and bands. Spins started parallel, so other magnetic orders weren't tried here. A structure is given by its space group, its conventional cell in Å and degrees, and one atom of each site, with its Wyckoff position and fractional coordinates. Wave vectors and meshes refer to the primitive cell that was calculated, which isn't always the one printed. An atom's neighbours are those within 1.2 times the distance of its nearest, with each distance scaled by the two atoms' covalent radii, and any within the sum of those radii.

F1-1, one ordering of polymorph F1, has 50 atoms in the cell that was calculated.
Its relaxation, from the learned potential's structure, with the volume in Å³/atom, the pressure in GPa, the largest force in eV/Å and the energy in meV/atom above the last step's:
13.882 +1.49 0.489 +2.76
13.607 +1.96 0.472 +2.02
13.573 +0.40 0.152 +0.10
13.557 -0.73 0.256 +0.36
13.515 +0.12 0.133 -0.44
13.389 -0.10 0.210 -0.19
13.480 +0.16 0.088 -0.55
13.357 -0.03 0.299 0.00
The relaxation didn't finish. Its last structure:
P1; a 5.117, b 8.783, c 15.723, α 94.8, β 90.3, γ 106.7
La 0.369 0.721 0.992
La 0.997 0.980 0.850
Yb 0.386 0.748 0.493
Yb 0.996 0.972 0.347
Yb 0.630 0.298 0.251
Yb 0.685 0.310 0.738
Ge 0.706 0.390 0.481
Ge 0.306 0.644 0.252
Ge 0.047 0.063 0.105
Ge 0.676 0.349 0.967
Ge 0.338 0.645 0.738
Ge 0.022 0.065 0.594
F 0.082 0.998 0.208
F 0.055 0.746 0.277
F 0.538 0.526 0.226
F 0.770 0.138 0.319
F 0.595 0.526 0.023
F 0.750 0.451 0.369
F 0.035 0.457 0.227
F 0.303 0.203 0.331
F 0.040 0.459 0.990
F 0.077 0.124 0.488
F 0.329 0.920 0.411
F 0.280 0.679 0.142
F 0.307 0.603 0.362
F 0.292 0.964 0.068
F 0.769 0.887 0.080
F 0.586 0.822 0.269
F 0.771 0.805 0.431
F 0.327 0.240 0.139
F 0.810 0.170 0.143
F 0.928 0.004 0.699
F 0.240 0.823 0.759
F 0.423 0.460 0.710
F 0.946 0.234 0.820
F 0.464 0.510 0.500
F 0.679 0.447 0.862
F 0.988 0.535 0.706
F 0.408 0.139 0.803
F 0.987 0.579 0.513
F 0.035 0.127 0.000
F 0.545 0.929 0.908
F 0.421 0.698 0.632
F 0.264 0.591 0.844
F 0.123 0.888 0.570
F 0.669 0.968 0.563
F 0.684 0.740 0.773
F 0.968 0.775 0.938
F 0.368 0.173 0.631
F 0.925 0.245 0.629
La has 8 F at 2.33–2.57 Å; Yb has 7 or 8 F at 2.08–2.45 Å; Ge has 3 or 6 F at 1.78–1.91 Å.
By those neighbours, the La polyhedra share corners with one another and form chains; the Yb polyhedra share corners with one another and form isolated groups and chains; no two Ge share an anion. All the bonds between cations and anions together form a three-dimensional network.

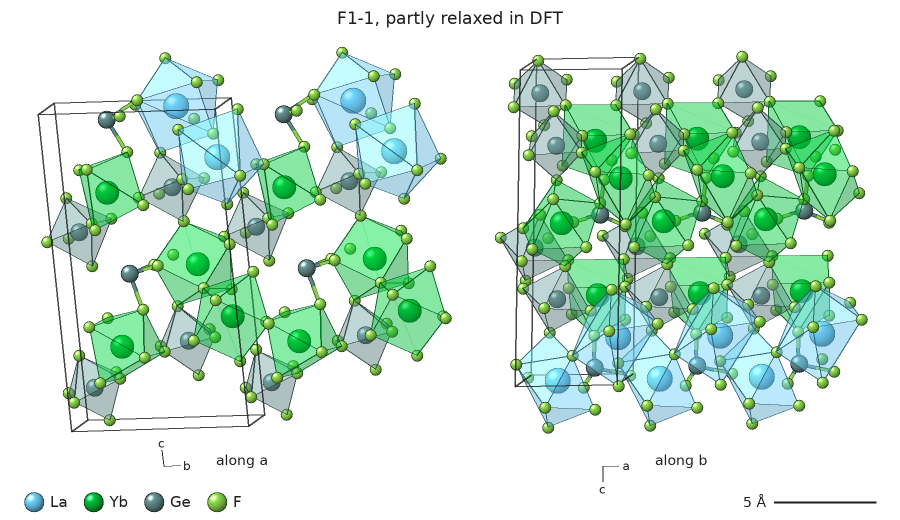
F1-1, partly relaxed in DFT, seen along a (left) and along b (right), with its conventional cell outlined. Polyhedra are drawn round La, Yb and Ge where four to nine neighbours enclose it.

Volume 13.48 Å³/atom. Energy 0.0 meV/atom above DFT's lowest, where the learned potential had +0.4 above its own lowest of these.
On the final k-mesh, 3×2×1, the largest force is 0.149 eV/Å.
The gap is 0.41 eV, and direct to within rounding.
The valence top lies at k = (0.333, 0.000, 0.000) in the calculated cell's axes in the down spin, and is 39% F p, 35% Ge s, 14% Ge p and 10% Yb f. Its inverse masses along x, y and z are 0.05, 0.00 and 0.05 per electron mass.
The conduction bottom lies at k = (0.333, 0.500, 0.000) in the calculated cell's axes in the down spin, and is 96% Yb f and 3% F p. Its inverse masses along x, y and z are 0.01, 0.00 and 0.00 per electron mass.
The net moment's size is 4.00 μB for the 50 atoms, with Yb 0.90 in the atoms' spheres.
The relaxation and the bands in r²SCAN+rVV10 took 17170 s on 60 CPU cores (AMD EPYC), not counting earlier runs of it.
The density of states per eV and atom, smeared by 0.1 eV, against the energy in eV from the valence top. An orbital's share counts only what lies in the atoms' spheres. Energies with no states are left out. Columns: total, F p, Ge s, Ge p, La d, La f, Yb d, Yb f, up, down.
-7.6: 0.08 0.04 0.02 0.00 0.00 0.00 0.00 0.00 0.04 0.04
-7.4: 0.20 0.09 0.06 0.00 0.00 0.00 0.00 0.00 0.10 0.10
-7.2: 0.11 0.05 0.03 0.00 0.00 0.00 0.00 0.00 0.05 0.06
-6.6: 0.19 0.13 0.00 0.02 0.00 0.00 0.00 0.00 0.10 0.09
-6.4: 0.67 0.46 0.00 0.08 0.00 0.00 0.00 0.00 0.34 0.33
-6.2: 0.86 0.59 0.00 0.11 0.00 0.00 0.01 0.00 0.43 0.43
-6.0: 0.62 0.42 0.00 0.08 0.00 0.00 0.00 0.00 0.30 0.32
-5.8: 0.06 0.04 0.00 0.01 0.00 0.00 0.00 0.00 0.03 0.03
-5.2: 0.13 0.09 0.00 0.00 0.00 0.00 0.00 0.00 0.07 0.06
-5.0: 0.61 0.42 0.00 0.02 0.00 0.00 0.01 0.00 0.31 0.30
-4.8: 0.91 0.64 0.00 0.02 0.00 0.00 0.01 0.01 0.46 0.44
-4.6: 1.07 0.76 0.00 0.01 0.00 0.00 0.01 0.01 0.54 0.53
-4.4: 1.08 0.78 0.00 0.01 0.00 0.00 0.01 0.02 0.56 0.53
-4.2: 1.18 0.86 0.00 0.01 0.01 0.00 0.01 0.04 0.61 0.57
-4.0: 1.15 0.83 0.00 0.01 0.00 0.00 0.01 0.05 0.58 0.56
-3.8: 1.24 0.90 0.00 0.00 0.00 0.00 0.01 0.07 0.66 0.59
-3.6: 1.42 1.05 0.00 0.00 0.00 0.00 0.01 0.07 0.72 0.70
-3.4: 1.47 1.11 0.00 0.00 0.00 0.00 0.01 0.08 0.74 0.74
-3.2: 1.47 1.11 0.00 0.00 0.00 0.00 0.00 0.09 0.76 0.71
-3.0: 1.41 1.08 0.00 0.00 0.00 0.00 0.00 0.09 0.74 0.67
-2.8: 1.62 1.26 0.00 0.00 0.00 0.00 0.00 0.09 0.82 0.80
-2.6: 1.68 1.32 0.00 0.00 0.00 0.00 0.00 0.10 0.87 0.81
-2.4: 1.48 1.11 0.00 0.00 0.00 0.00 0.00 0.15 0.78 0.70
-2.2: 1.43 0.91 0.00 0.00 0.00 0.00 0.00 0.34 0.81 0.62
-2.0: 1.23 0.41 0.00 0.00 0.00 0.00 0.00 0.73 0.83 0.40
-1.8: 1.25 0.23 0.00 0.00 0.00 0.00 0.00 0.98 0.83 0.42
-1.6: 0.96 0.15 0.00 0.00 0.00 0.00 0.00 0.78 0.59 0.37
-1.4: 0.38 0.06 0.00 0.00 0.00 0.00 0.00 0.31 0.14 0.25
-1.2: 0.04 0.00 0.00 0.00 0.00 0.00 0.00 0.04 0.00 0.04
-1.0: 0.24 0.01 0.00 0.00 0.00 0.00 0.00 0.23 0.00 0.24
-0.8: 0.40 0.01 0.00 0.00 0.00 0.00 0.00 0.38 0.00 0.40
-0.6: 0.44 0.01 0.00 0.00 0.00 0.00 0.00 0.42 0.00 0.44
-0.4: 0.11 0.00 0.00 0.00 0.00 0.00 0.00 0.10 0.00 0.11
-0.2: 0.10 0.03 0.03 0.01 0.00 0.00 0.00 0.00 0.06 0.05
0.0: 0.28 0.09 0.08 0.03 0.00 0.00 0.00 0.01 0.13 0.14
0.2: 0.03 0.01 0.01 0.00 0.00 0.00 0.00 0.01 0.01 0.03
0.4: 0.16 0.00 0.00 0.00 0.00 0.00 0.00 0.15 0.00 0.16
0.6: 0.14 0.00 0.00 0.00 0.00 0.00 0.00 0.14 0.00 0.14
0.8: 0.09 0.00 0.00 0.00 0.00 0.00 0.00 0.08 0.00 0.09
5.0: 0.01 0.00 0.00 0.00 0.00 0.00 0.00 0.00 0.00 0.00
5.2: 0.40 0.01 0.02 0.00 0.00 0.33 0.00 0.00 0.20 0.20
5.4: 1.67 0.04 0.04 0.01 0.01 1.46 0.00 0.00 0.83 0.83
5.6: 0.91 0.04 0.04 0.00 0.01 0.72 0.01 0.00 0.45 0.45
5.8: 0.30 0.05 0.07 0.00 0.01 0.09 0.01 0.00 0.15 0.15
6.0: 0.27 0.07 0.09 0.00 0.01 0.02 0.01 0.00 0.13 0.14
6.2: 0.08 0.02 0.02 0.01 0.00 0.00 0.00 0.00 0.04 0.04
6.4: 0.26 0.03 0.01 0.06 0.01 0.00 0.01 0.00 0.13 0.13
6.6: 0.23 0.03 0.01 0.05 0.02 0.00 0.01 0.00 0.12 0.12
6.8: 0.33 0.04 0.01 0.06 0.06 0.01 0.01 0.00 0.16 0.17
7.0: 0.32 0.03 0.01 0.03 0.10 0.00 0.01 0.00 0.16 0.16
7.2: 0.14 0.01 0.00 0.00 0.01 0.00 0.05 0.00 0.07 0.07
7.4: 0.31 0.02 0.00 0.01 0.01 0.00 0.13 0.00 0.15 0.16
7.6: 0.43 0.03 0.00 0.01 0.02 0.00 0.19 0.00 0.22 0.21
7.8: 0.36 0.03 0.00 0.01 0.03 0.00 0.14 0.00 0.19 0.18
8.0: 0.28 0.03 0.01 0.01 0.08 0.00 0.04 0.00 0.14 0.14
8.2: 0.31 0.03 0.01 0.02 0.12 0.01 0.03 0.00 0.16 0.15
8.4: 0.34 0.03 0.01 0.03 0.09 0.00 0.05 0.00 0.18 0.16
8.6: 0.40 0.04 0.01 0.02 0.08 0.00 0.10 0.00 0.23 0.17
8.8: 0.56 0.05 0.01 0.02 0.12 0.00 0.16 0.00 0.28 0.28
9.0: 0.43 0.04 0.01 0.02 0.07 0.00 0.14 0.00 0.20 0.23
9.2: 0.40 0.04 0.01 0.01 0.05 0.00 0.15 0.00 0.21 0.19
9.4: 0.46 0.05 0.01 0.01 0.07 0.00 0.16 0.00 0.22 0.24
9.6: 0.46 0.05 0.01 0.02 0.06 0.00 0.14 0.00 0.22 0.24
9.8: 0.32 0.04 0.01 0.01 0.05 0.00 0.08 0.00 0.16 0.16
10.0: 0.35 0.04 0.01 0.02 0.03 0.00 0.10 0.00 0.19 0.15
10.2: 0.37 0.05 0.01 0.02 0.02 0.00 0.11 0.00 0.18 0.20
10.4: 0.29 0.04 0.01 0.02 0.01 0.00 0.07 0.00 0.12 0.16
10.6: 0.26 0.03 0.01 0.02 0.01 0.00 0.06 0.00 0.14 0.12
10.8: 0.35 0.05 0.01 0.02 0.01 0.00 0.08 0.00 0.19 0.17
11.0: 0.33 0.04 0.01 0.02 0.01 0.00 0.06 0.00 0.15 0.18
11.2: 0.25 0.03 0.00 0.02 0.01 0.00 0.05 0.00 0.13 0.12

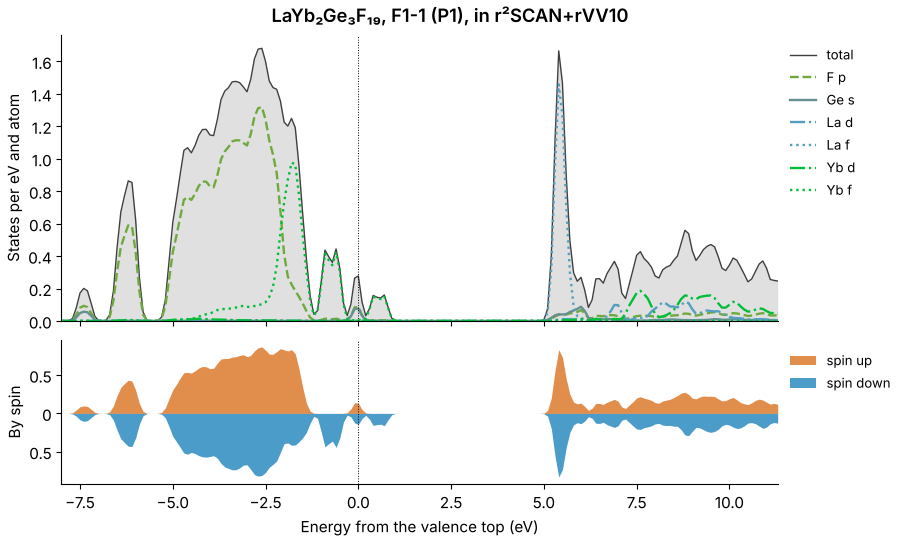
Density of states of F1-1, smeared by 0.1 eV. The gap on the k-mesh is 0.41 eV. The valence top has most weight on F p, and the conduction bottom on Yb f. No bands along a path were calculated for this cell of 50 atoms.

F1-2, an ordering of polymorph F1, has 50 atoms in the cell that was calculated.
Its relaxation, from the learned potential's structure, with the volume in Å³/atom, the pressure in GPa, the largest force in eV/Å and the energy in meV/atom above the last step's:
13.903 +1.50 0.532 +3.58
13.627 +1.96 0.527 +2.70
13.362 +1.33 0.289 +1.41
13.781 -0.93 0.281 +0.97
13.635 -0.95 0.233 +0.82
13.484 +0.37 0.193 +0.26
13.509 +0.35 0.133 +0.18
13.573 -0.12 0.150 +0.12
13.540 -0.20 0.119 +0.05
13.518 -0.12 0.084 0.00
The relaxation didn't finish. Its last structure:
P1; a 5.134, b 8.778, c 15.737, α 94.8, β 90.6, γ 106.8
La 0.002 0.016 0.649
La 0.647 0.269 0.009
Yb 0.641 0.261 0.504
Yb 0.309 0.693 0.757
Yb 0.008 0.030 0.157
Yb 0.366 0.700 0.253
Ge 0.317 0.618 0.525
Ge 0.651 0.354 0.752
Ge 0.987 0.928 0.904
Ge 0.332 0.643 0.025
Ge 0.691 0.358 0.258
Ge 0.963 0.942 0.398
F 0.089 0.981 0.798
F 0.300 0.256 0.728
F 0.004 0.464 0.777
F 0.575 0.863 0.690
F 0.079 0.452 0.977
F 0.303 0.549 0.635
F 0.576 0.543 0.777
F 0.034 0.757 0.675
F 0.595 0.537 0.008
F 0.964 0.866 0.500
F 0.437 0.081 0.585
F 0.595 0.320 0.862
F 0.694 0.393 0.641
F 0.338 0.024 0.937
F 0.898 0.110 0.923
F 0.745 0.174 0.735
F 0.985 0.215 0.563
F 0.079 0.745 0.872
F 0.641 0.824 0.864
F 0.938 0.016 0.297
F 0.414 0.180 0.233
F 0.967 0.542 0.286
F 0.696 0.802 0.176
F 0.959 0.497 0.501
F 0.249 0.554 0.133
F 0.457 0.473 0.286
F 0.222 0.860 0.185
F 0.420 0.436 0.486
F 0.923 0.876 0.011
F 0.661 0.069 0.095
F 0.713 0.307 0.365
F 0.687 0.415 0.151
F 0.239 0.117 0.429
F 0.709 0.036 0.434
F 0.941 0.260 0.225
F 0.211 0.201 0.072
F 0.205 0.839 0.358
F 0.687 0.765 0.359
La has 8 F at 2.31–2.56 Å; Yb has 7 or 8 F at 2.08–2.53 Å; Ge has 3 or 6 F at 1.78–1.92 Å.
By those neighbours, no two La share an anion; the Yb polyhedra share corners with one another and form isolated groups and chains; no two Ge share an anion. All the bonds between cations and anions together form a three-dimensional network.

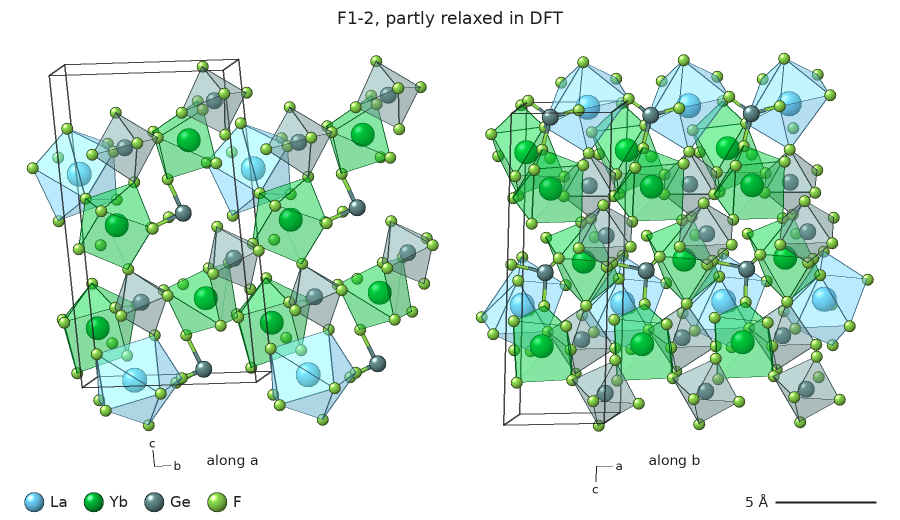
F1-2, partly relaxed in DFT, seen along a (left) and along b (right), with its conventional cell outlined. Polyhedra are drawn round La, Yb and Ge where four to nine neighbours enclose it.

Volume 13.52 Å³/atom. Energy +1.4 meV/atom above DFT's lowest, where the learned potential had +1.2 above its own lowest of these.
On the final k-mesh, 3×2×1, the largest force is 0.154 eV/Å.
The gap is 0.36 eV, and direct to within 0.005 eV.
The valence top lies at k = (0.333, 0.500, 0.000) in the calculated cell's axes in the up spin, and is 43% F p, 39% Ge s and 14% Ge p. Its inverse masses along x, y and z are 0.03, 0.02 and 0.01 per electron mass.
The conduction bottom lies at k = (0.333, 0.000, 0.000) in the calculated cell's axes in the up spin, and is 97% Yb f. Its inverse masses along x, y and z are 0.02, 0.01 and 0.00 per electron mass.
The net moment's size is 2.00 μB for the 50 atoms, with Yb -0.90 to 0.91 in the atoms' spheres.
The relaxation and the bands in r²SCAN+rVV10 took 28111 s on 60 CPU cores (AMD EPYC), not counting earlier runs of it.
The density of states per eV and atom, smeared by 0.1 eV, against the energy in eV from the valence top. An orbital's share counts only what lies in the atoms' spheres. Energies with no states are left out. Columns: total, F p, Ge s, Ge p, La d, La f, Yb d, Yb f, up, down.
-7.8: 0.01 0.00 0.00 0.00 0.00 0.00 0.00 0.00 0.01 0.00
-7.6: 0.14 0.07 0.04 0.00 0.00 0.00 0.00 0.00 0.07 0.07
-7.4: 0.10 0.05 0.03 0.00 0.00 0.00 0.00 0.00 0.05 0.05
-7.2: 0.14 0.06 0.04 0.00 0.00 0.00 0.00 0.00 0.07 0.07
-7.0: 0.01 0.00 0.00 0.00 0.00 0.00 0.00 0.00 0.00 0.00
-6.8: 0.03 0.02 0.00 0.00 0.00 0.00 0.00 0.00 0.01 0.01
-6.6: 0.30 0.20 0.00 0.04 0.00 0.00 0.00 0.00 0.15 0.15
-6.4: 0.67 0.45 0.00 0.08 0.00 0.00 0.00 0.00 0.34 0.33
-6.2: 0.86 0.59 0.00 0.11 0.00 0.00 0.01 0.00 0.43 0.43
-6.0: 0.52 0.36 0.00 0.07 0.00 0.00 0.00 0.00 0.26 0.26
-5.8: 0.04 0.02 0.00 0.00 0.00 0.00 0.00 0.00 0.02 0.02
-5.4: 0.01 0.01 0.00 0.00 0.00 0.00 0.00 0.00 0.00 0.00
-5.2: 0.23 0.16 0.00 0.01 0.00 0.00 0.00 0.00 0.12 0.11
-5.0: 0.63 0.44 0.00 0.02 0.00 0.00 0.01 0.00 0.31 0.32
-4.8: 0.95 0.67 0.00 0.01 0.00 0.00 0.01 0.01 0.48 0.47
-4.6: 1.06 0.76 0.00 0.01 0.00 0.00 0.01 0.01 0.53 0.53
-4.4: 1.12 0.81 0.00 0.01 0.00 0.00 0.01 0.02 0.56 0.56
-4.2: 1.17 0.85 0.00 0.01 0.01 0.00 0.01 0.04 0.59 0.58
-4.0: 1.11 0.81 0.00 0.00 0.01 0.00 0.01 0.04 0.56 0.55
-3.8: 1.27 0.92 0.00 0.00 0.00 0.00 0.01 0.07 0.65 0.62
-3.6: 1.45 1.06 0.00 0.00 0.00 0.00 0.01 0.10 0.76 0.69
-3.4: 1.53 1.14 0.00 0.00 0.00 0.00 0.01 0.08 0.75 0.77
-3.2: 1.57 1.20 0.00 0.00 0.00 0.00 0.01 0.09 0.80 0.77
-3.0: 1.45 1.11 0.00 0.00 0.00 0.00 0.01 0.09 0.74 0.70
-2.8: 1.63 1.27 0.00 0.00 0.00 0.00 0.00 0.10 0.81 0.82
-2.6: 1.66 1.29 0.00 0.00 0.00 0.00 0.00 0.12 0.83 0.82
-2.4: 1.37 1.00 0.00 0.00 0.00 0.00 0.00 0.17 0.70 0.67
-2.2: 1.36 0.76 0.00 0.00 0.00 0.00 0.00 0.45 0.70 0.66
-2.0: 1.35 0.42 0.00 0.00 0.00 0.00 0.00 0.85 0.71 0.63
-1.8: 1.36 0.26 0.00 0.00 0.00 0.00 0.00 1.04 0.94 0.42
-1.6: 0.78 0.15 0.00 0.00 0.00 0.00 0.00 0.60 0.42 0.35
-1.4: 0.16 0.02 0.00 0.00 0.00 0.00 0.00 0.14 0.02 0.14
-1.2: 0.03 0.00 0.00 0.00 0.00 0.00 0.00 0.02 0.01 0.01
-1.0: 0.36 0.01 0.00 0.00 0.00 0.00 0.00 0.35 0.19 0.18
-0.8: 0.46 0.02 0.00 0.00 0.00 0.00 0.00 0.44 0.10 0.36
-0.6: 0.33 0.01 0.00 0.00 0.00 0.00 0.00 0.31 0.00 0.33
-0.4: 0.03 0.00 0.00 0.00 0.00 0.00 0.00 0.02 0.01 0.02
-0.2: 0.17 0.05 0.05 0.02 0.00 0.00 0.00 0.00 0.09 0.08
0.0: 0.21 0.07 0.06 0.02 0.00 0.00 0.00 0.00 0.10 0.11
0.2: 0.06 0.01 0.00 0.00 0.00 0.00 0.00 0.04 0.03 0.03
0.4: 0.18 0.01 0.00 0.00 0.00 0.00 0.00 0.17 0.07 0.11
0.6: 0.17 0.00 0.00 0.00 0.00 0.00 0.00 0.16 0.00 0.16
0.8: 0.02 0.00 0.00 0.00 0.00 0.00 0.00 0.01 0.00 0.02
5.0: 0.02 0.00 0.01 0.00 0.00 0.00 0.00 0.00 0.01 0.01
5.2: 0.27 0.02 0.03 0.00 0.00 0.18 0.00 0.00 0.13 0.13
5.4: 1.48 0.05 0.06 0.01 0.01 1.25 0.01 0.00 0.74 0.74
5.6: 1.20 0.05 0.05 0.01 0.01 0.99 0.01 0.00 0.60 0.60
5.8: 0.38 0.05 0.07 0.00 0.01 0.18 0.01 0.00 0.19 0.19
6.0: 0.22 0.05 0.07 0.00 0.01 0.02 0.01 0.00 0.11 0.11
6.2: 0.09 0.01 0.01 0.01 0.00 0.00 0.00 0.00 0.05 0.04
6.4: 0.26 0.03 0.01 0.06 0.01 0.01 0.01 0.00 0.13 0.13
6.6: 0.26 0.03 0.01 0.06 0.02 0.00 0.01 0.00 0.13 0.13
6.8: 0.36 0.03 0.01 0.05 0.10 0.00 0.01 0.00 0.18 0.18
7.0: 0.23 0.02 0.00 0.02 0.06 0.00 0.01 0.00 0.12 0.11
7.2: 0.22 0.02 0.00 0.01 0.01 0.00 0.08 0.00 0.11 0.11
7.4: 0.36 0.03 0.00 0.01 0.01 0.00 0.16 0.00 0.17 0.19
7.6: 0.46 0.04 0.00 0.01 0.02 0.00 0.20 0.00 0.24 0.22
7.8: 0.22 0.02 0.00 0.01 0.02 0.00 0.09 0.00 0.11 0.11
8.0: 0.30 0.03 0.01 0.02 0.09 0.00 0.03 0.00 0.15 0.15
8.2: 0.34 0.03 0.01 0.02 0.10 0.00 0.04 0.00 0.17 0.17
8.4: 0.35 0.03 0.01 0.02 0.10 0.00 0.06 0.00 0.17 0.18
8.6: 0.55 0.04 0.01 0.03 0.12 0.00 0.14 0.00 0.29 0.25
8.8: 0.44 0.04 0.00 0.02 0.09 0.00 0.12 0.00 0.23 0.21
9.0: 0.45 0.04 0.01 0.02 0.05 0.00 0.16 0.00 0.23 0.22
9.2: 0.47 0.05 0.01 0.01 0.05 0.00 0.19 0.00 0.24 0.23
9.4: 0.38 0.04 0.01 0.01 0.04 0.00 0.14 0.00 0.19 0.20
9.6: 0.39 0.05 0.01 0.01 0.05 0.00 0.10 0.00 0.19 0.20
9.8: 0.36 0.04 0.01 0.02 0.06 0.00 0.08 0.00 0.18 0.19
10.0: 0.37 0.05 0.01 0.02 0.03 0.00 0.11 0.00 0.16 0.21
10.2: 0.37 0.05 0.01 0.02 0.02 0.00 0.10 0.00 0.19 0.18
10.4: 0.23 0.03 0.01 0.01 0.01 0.00 0.05 0.00 0.13 0.10
10.6: 0.28 0.04 0.01 0.02 0.01 0.00 0.06 0.00 0.15 0.13
10.8: 0.33 0.04 0.01 0.02 0.01 0.00 0.07 0.00 0.16 0.17
11.0: 0.32 0.04 0.01 0.02 0.01 0.00 0.06 0.00 0.16 0.16
11.2: 0.27 0.04 0.00 0.02 0.01 0.00 0.06 0.00 0.12 0.15

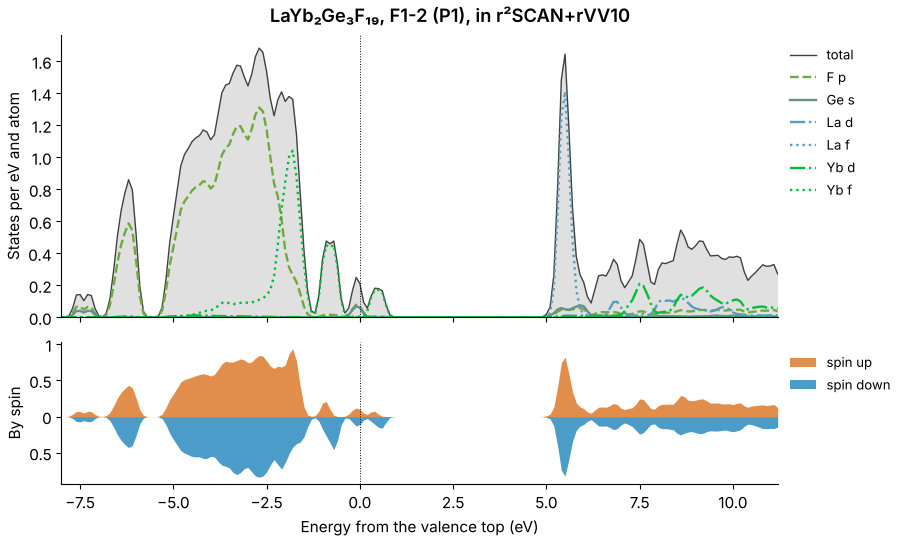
Density of states of F1-2, smeared by 0.1 eV. The gap on the k-mesh is 0.36 eV. The valence top has most weight on F p, and the conduction bottom on Yb f. No bands along a path were calculated for this cell of 50 atoms.

F1-4, an ordering of polymorph F1, has 50 atoms in the cell that was calculated.
Its relaxation, from the learned potential's structure, with the volume in Å³/atom, the pressure in GPa, the largest force in eV/Å and the energy in meV/atom above the last step's:
13.992 +1.51 0.494 +3.36
13.714 +2.06 0.500 +2.66
13.793 +0.09 0.102 +0.44
13.746 -0.20 0.143 +0.48
13.597 +0.28 0.066 +0.08
13.477 +0.38 0.156 +0.33
13.459 +0.33 0.082 -0.14
13.431 +0.47 0.117 +0.19
13.468 +0.46 0.085 -0.18
13.421 +0.24 0.096 0.00
The relaxation didn't finish. Its last structure:
P1; a 5.101, b 8.844, c 15.656, α 95.2, β 90.0, γ 106.7
La 0.977 0.977 0.352
La 0.999 0.976 0.852
Yb 0.384 0.735 0.495
Yb 0.614 0.306 0.244
Yb 0.351 0.734 0.996
Yb 0.691 0.306 0.744
Ge 0.707 0.384 0.475
Ge 0.291 0.643 0.244
Ge 0.030 0.061 0.100
Ge 0.678 0.383 0.975
Ge 0.351 0.642 0.744
Ge 0.031 0.061 0.600
F 0.075 0.996 0.202
F 0.036 0.738 0.272
F 0.530 0.531 0.216
F 0.714 0.139 0.314
F 0.591 0.569 0.015
F 0.754 0.452 0.365
F 0.024 0.457 0.217
F 0.271 0.233 0.322
F 0.045 0.494 0.996
F 0.112 0.133 0.497
F 0.359 0.912 0.413
F 0.267 0.686 0.134
F 0.304 0.602 0.355
F 0.277 0.963 0.060
F 0.750 0.888 0.072
F 0.565 0.822 0.262
F 0.773 0.775 0.436
F 0.311 0.239 0.133
F 0.793 0.166 0.141
F 0.918 0.995 0.701
F 0.256 0.821 0.762
F 0.431 0.456 0.717
F 0.961 0.232 0.822
F 0.451 0.495 0.496
F 0.696 0.451 0.865
F 0.000 0.531 0.715
F 0.423 0.137 0.814
F 0.980 0.570 0.515
F 0.021 0.132 0.996
F 0.553 0.911 0.913
F 0.419 0.686 0.634
F 0.296 0.601 0.854
F 0.137 0.887 0.572
F 0.685 0.964 0.560
F 0.701 0.737 0.772
F 0.002 0.774 0.936
F 0.373 0.165 0.642
F 0.928 0.238 0.634
La has 8 F at 2.31–2.52 Å; Yb has 7 or 8 F at 2.09–2.39 Å; Ge has 3 or 6 F at 1.78–1.88 Å.
By those neighbours, no two La share an anion; no two Yb share an anion; no two Ge share an anion. All the bonds between cations and anions together form a three-dimensional network.

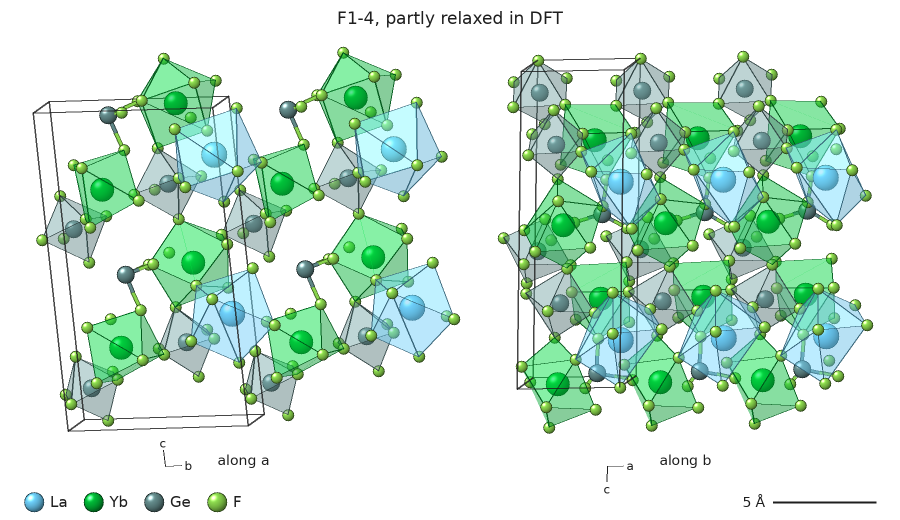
F1-4, partly relaxed in DFT, seen along a (left) and along b (right), with its conventional cell outlined. Polyhedra are drawn round La, Yb and Ge where four to nine neighbours enclose it.

Volume 13.47 Å³/atom. Energy +3.3 meV/atom above DFT's lowest, where the learned potential had +1.7 above its own lowest of these.
On the final k-mesh, 3×2×1, the largest force is 0.117 eV/Å.
The gap is 0.49 eV, and the smallest direct one 0.53 eV.
The valence top lies at k = (0.333, 0.500, 0.000) in the calculated cell's axes in the down spin, and is 40% F p, 34% Ge s, 14% Ge p and 10% Yb f. Its inverse masses along x, y and z are 0.07, 0.01 and 0.07 per electron mass.
The conduction bottom lies at k = (0.333, 0.500, 0.000) in the calculated cell's axes in the up spin, and is 97% Yb f. Its inverse masses along x, y and z are 0.01, 0.01 and 0.00 per electron mass.
The net moment's size is 2.00 μB for the 50 atoms, with Yb -0.91 to 0.91 in the atoms' spheres.
The relaxation and the bands in r²SCAN+rVV10 took 24625 s on 60 CPU cores (Intel(R) Xeon(R) Processor), not counting earlier runs of it.
The density of states per eV and atom, smeared by 0.1 eV, against the energy in eV from the valence top. An orbital's share counts only what lies in the atoms' spheres. Energies with no states are left out. Columns: total, F p, Ge s, Ge p, La d, La f, Yb d, Yb f, up, down.
-7.6: 0.12 0.06 0.03 0.00 0.00 0.00 0.00 0.00 0.06 0.05
-7.4: 0.27 0.13 0.08 0.00 0.00 0.00 0.00 0.00 0.13 0.14
-7.2: 0.01 0.01 0.00 0.00 0.00 0.00 0.00 0.00 0.01 0.01
-6.6: 0.08 0.05 0.00 0.01 0.00 0.00 0.00 0.00 0.04 0.04
-6.4: 0.48 0.33 0.00 0.06 0.00 0.00 0.00 0.00 0.24 0.24
-6.2: 0.80 0.55 0.00 0.10 0.00 0.00 0.01 0.00 0.40 0.40
-6.0: 0.84 0.58 0.00 0.11 0.00 0.00 0.01 0.00 0.42 0.42
-5.8: 0.19 0.13 0.00 0.02 0.00 0.00 0.00 0.00 0.09 0.10
-5.2: 0.09 0.06 0.00 0.00 0.00 0.00 0.00 0.00 0.05 0.04
-5.0: 0.59 0.42 0.00 0.03 0.00 0.00 0.01 0.00 0.30 0.29
-4.8: 0.72 0.51 0.00 0.02 0.00 0.00 0.01 0.00 0.36 0.36
-4.6: 0.93 0.66 0.00 0.01 0.00 0.00 0.01 0.01 0.46 0.46
-4.4: 0.97 0.70 0.00 0.01 0.00 0.00 0.01 0.01 0.49 0.48
-4.2: 1.18 0.87 0.00 0.01 0.01 0.00 0.01 0.02 0.60 0.58
-4.0: 1.17 0.86 0.00 0.00 0.01 0.00 0.01 0.03 0.59 0.58
-3.8: 1.19 0.85 0.00 0.00 0.01 0.00 0.01 0.07 0.59 0.59
-3.6: 1.34 0.97 0.00 0.00 0.00 0.00 0.01 0.09 0.68 0.66
-3.4: 1.48 1.10 0.00 0.00 0.00 0.00 0.01 0.09 0.76 0.72
-3.2: 1.57 1.18 0.00 0.00 0.00 0.00 0.01 0.09 0.80 0.77
-3.0: 1.46 1.12 0.00 0.00 0.00 0.00 0.01 0.08 0.73 0.73
-2.8: 1.52 1.18 0.00 0.00 0.00 0.00 0.01 0.10 0.76 0.76
-2.6: 1.59 1.23 0.00 0.00 0.00 0.00 0.00 0.10 0.81 0.78
-2.4: 1.42 1.10 0.00 0.00 0.00 0.00 0.00 0.11 0.73 0.70
-2.2: 1.30 0.94 0.00 0.00 0.00 0.00 0.00 0.19 0.67 0.63
-2.0: 1.24 0.65 0.00 0.00 0.00 0.00 0.00 0.47 0.61 0.64
-1.8: 1.48 0.35 0.00 0.00 0.00 0.00 0.00 1.06 0.91 0.57
-1.6: 1.45 0.28 0.00 0.00 0.00 0.00 0.00 1.11 0.95 0.50
-1.4: 0.48 0.08 0.00 0.00 0.00 0.00 0.00 0.38 0.14 0.33
-1.2: 0.03 0.00 0.00 0.00 0.00 0.00 0.00 0.02 0.00 0.03
-1.0: 0.03 0.00 0.00 0.00 0.00 0.00 0.00 0.03 0.02 0.01
-0.8: 0.42 0.01 0.00 0.00 0.00 0.00 0.00 0.40 0.19 0.23
-0.6: 0.64 0.02 0.00 0.00 0.00 0.00 0.00 0.61 0.09 0.56
-0.4: 0.11 0.00 0.00 0.00 0.00 0.00 0.00 0.10 0.00 0.11
-0.2: 0.11 0.04 0.03 0.01 0.00 0.00 0.00 0.00 0.07 0.05
0.0: 0.27 0.08 0.07 0.03 0.00 0.00 0.00 0.01 0.13 0.14
0.2: 0.02 0.01 0.00 0.00 0.00 0.00 0.00 0.00 0.01 0.01
0.4: 0.07 0.00 0.00 0.00 0.00 0.00 0.00 0.07 0.05 0.02
0.6: 0.23 0.01 0.00 0.00 0.00 0.00 0.00 0.22 0.05 0.19
0.8: 0.09 0.00 0.00 0.00 0.00 0.00 0.00 0.09 0.00 0.09
5.2: 0.02 0.00 0.00 0.00 0.00 0.00 0.00 0.00 0.01 0.01
5.4: 0.31 0.02 0.03 0.00 0.00 0.20 0.00 0.00 0.16 0.16
5.6: 1.50 0.05 0.06 0.01 0.01 1.27 0.01 0.00 0.75 0.75
5.8: 1.22 0.05 0.05 0.01 0.01 0.99 0.01 0.00 0.61 0.61
6.0: 0.32 0.05 0.06 0.01 0.01 0.14 0.01 0.00 0.16 0.16
6.2: 0.24 0.05 0.06 0.01 0.01 0.02 0.01 0.00 0.12 0.12
6.4: 0.30 0.04 0.02 0.06 0.01 0.01 0.01 0.00 0.15 0.15
6.6: 0.19 0.03 0.01 0.04 0.01 0.00 0.01 0.00 0.10 0.09
6.8: 0.22 0.03 0.01 0.05 0.02 0.00 0.01 0.00 0.11 0.11
7.0: 0.35 0.03 0.01 0.03 0.10 0.00 0.02 0.00 0.17 0.18
7.2: 0.11 0.01 0.00 0.00 0.04 0.00 0.01 0.00 0.05 0.06
7.4: 0.11 0.01 0.00 0.00 0.01 0.00 0.04 0.00 0.05 0.06
7.6: 0.58 0.04 0.00 0.01 0.03 0.00 0.25 0.00 0.28 0.30
7.8: 0.43 0.03 0.00 0.01 0.03 0.00 0.17 0.00 0.23 0.19
8.0: 0.25 0.02 0.01 0.01 0.05 0.00 0.06 0.00 0.13 0.12
8.2: 0.30 0.03 0.01 0.02 0.09 0.01 0.03 0.00 0.16 0.15
8.4: 0.36 0.03 0.01 0.02 0.13 0.01 0.03 0.00 0.20 0.16
8.6: 0.20 0.02 0.01 0.01 0.05 0.00 0.03 0.00 0.11 0.10
8.8: 0.44 0.04 0.01 0.03 0.06 0.00 0.14 0.00 0.23 0.21
9.0: 0.57 0.05 0.01 0.02 0.08 0.00 0.19 0.00 0.29 0.27
9.2: 0.47 0.04 0.00 0.02 0.07 0.00 0.16 0.00 0.22 0.26
9.4: 0.40 0.04 0.01 0.01 0.06 0.00 0.14 0.00 0.22 0.18
9.6: 0.46 0.05 0.01 0.01 0.05 0.00 0.16 0.00 0.20 0.26
9.8: 0.35 0.04 0.01 0.01 0.06 0.00 0.08 0.00 0.16 0.19
10.0: 0.33 0.04 0.01 0.01 0.05 0.00 0.08 0.00 0.16 0.16
10.2: 0.31 0.04 0.01 0.01 0.02 0.00 0.09 0.00 0.18 0.13
10.4: 0.36 0.05 0.01 0.02 0.02 0.00 0.09 0.00 0.19 0.17
10.6: 0.30 0.04 0.01 0.02 0.01 0.00 0.07 0.00 0.14 0.15
10.8: 0.37 0.05 0.01 0.02 0.02 0.00 0.10 0.00 0.16 0.21
11.0: 0.45 0.06 0.01 0.03 0.02 0.00 0.10 0.00 0.24 0.21

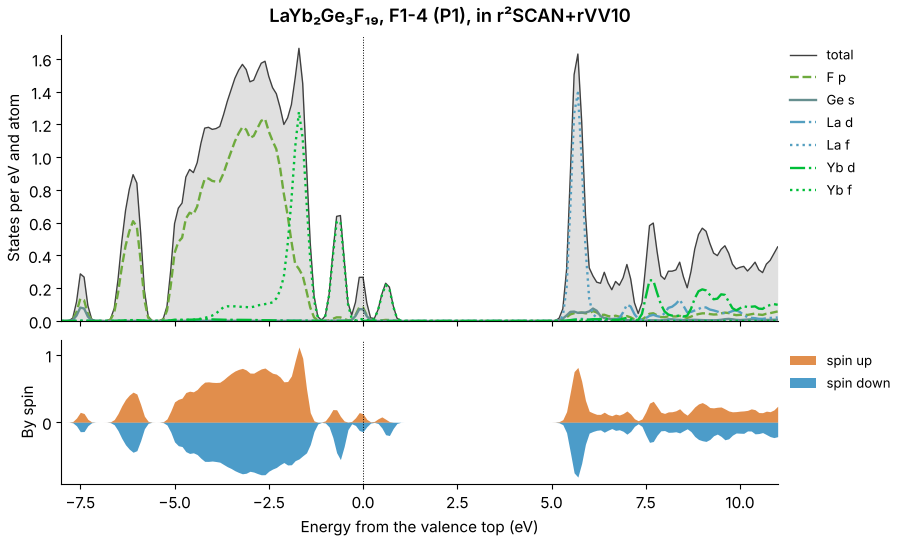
Density of states of F1-4, smeared by 0.1 eV. The gap on the k-mesh is 0.49 eV. The valence top has most weight on F p, and the conduction bottom on Yb f. No bands along a path were calculated for this cell of 50 atoms.

F1-8, an ordering of polymorph F1, has 50 atoms in the cell that was calculated.
Its relaxation, from the learned potential's structure, with the volume in Å³/atom, the pressure in GPa, the largest force in eV/Å and the energy in meV/atom above the last step's:
14.078 +1.50 0.534 +2.99
13.798 +2.00 0.523 +2.33
13.738 +0.44 0.132 +0.12
13.720 -0.13 0.245 -0.08
13.787 -0.09 0.127 -0.25
13.683 +0.21 0.083 -0.35
13.657 +0.09 0.109 -0.33
13.637 -0.05 0.150 0.00
The relaxation didn't finish. Its last structure:
P1; a 5.238, b 8.740, c 15.696, α 85.2, β 89.3, γ 72.8
La 0.682 0.711 0.245
La 0.979 0.031 0.848
Yb 0.363 0.257 0.496
Yb 0.976 0.033 0.349
Yb 0.378 0.268 0.997
Yb 0.625 0.697 0.739
Ge 0.688 0.613 0.481
Ge 0.344 0.344 0.248
Ge 0.014 0.942 0.096
Ge 0.697 0.623 0.968
Ge 0.299 0.362 0.745
Ge 0.040 0.942 0.595
F 0.918 0.974 0.207
F 0.693 0.243 0.269
F 0.001 0.453 0.222
F 0.350 0.861 0.326
F 0.985 0.443 0.007
F 0.705 0.542 0.371
F 0.419 0.533 0.221
F 0.888 0.804 0.346
F 0.468 0.501 0.002
F 0.052 0.878 0.490
F 0.598 0.091 0.412
F 0.401 0.304 0.137
F 0.304 0.391 0.357
F 0.669 0.038 0.067
F 0.100 0.124 0.077
F 0.249 0.163 0.268
F 0.046 0.197 0.431
F 0.939 0.752 0.119
F 0.353 0.841 0.132
F 0.057 0.012 0.698
F 0.561 0.179 0.766
F 0.039 0.551 0.717
F 0.293 0.781 0.817
F 0.042 0.489 0.499
F 0.741 0.546 0.860
F 0.539 0.470 0.714
F 0.744 0.856 0.811
F 0.583 0.428 0.515
F 0.086 0.883 0.990
F 0.338 0.094 0.916
F 0.283 0.312 0.636
F 0.306 0.409 0.854
F 0.765 0.118 0.568
F 0.295 0.039 0.565
F 0.041 0.271 0.772
F 0.756 0.222 0.938
F 0.805 0.834 0.633
F 0.314 0.764 0.633
La has 7 or 8 F at 2.27–2.50 Å; Yb has 7 or 8 F at 2.09–2.46 Å; Ge has 3 or 6 F at 1.78–1.89 Å.
By those neighbours, no two La share an anion; the Yb polyhedra share corners with one another and form isolated groups and chains; no two Ge share an anion. All the bonds between cations and anions together form a three-dimensional network.

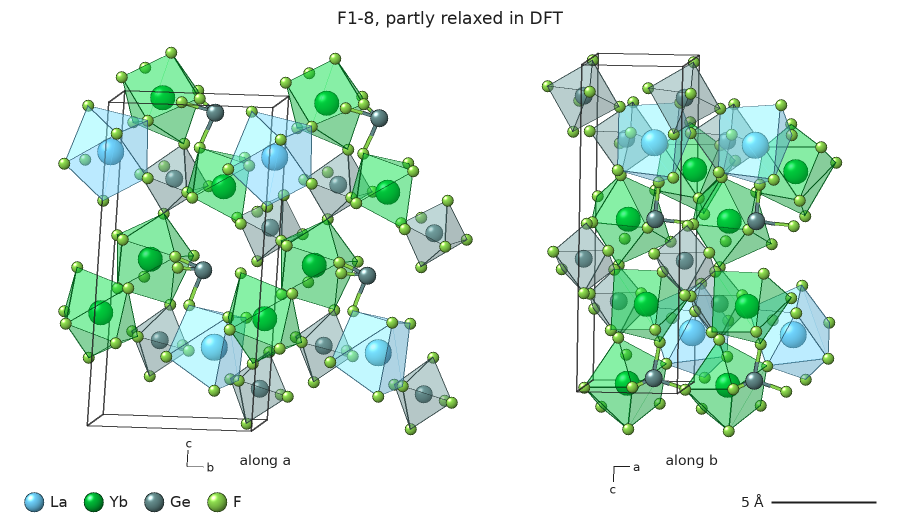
F1-8, partly relaxed in DFT, seen along a (left) and along b (right), with its conventional cell outlined. Polyhedra are drawn round La, Yb and Ge where four to nine neighbours enclose it.

Volume 13.68 Å³/atom. Energy +4.7 meV/atom above DFT's lowest, where the learned potential had +3.8 above its own lowest of these.
On the final k-mesh, 3×2×1, the largest force is 0.071 eV/Å.
The gap is 0.43 eV, and direct to within 0.005 eV.
The valence top lies at k = (0.333, 0.000, 0.000) in the calculated cell's axes in the down spin, and is 39% F p, 35% Ge s, 14% Ge p and 10% Yb f. Its inverse masses along x, y and z are 0.10, 0.01 and 0.01 per electron mass.
The conduction bottom lies at k = (0.333, 0.500, 0.000) in the calculated cell's axes in the down spin, and is 97% Yb f. Its inverse masses along x, y and z are 0.01, 0.00 and 0.00 per electron mass.
The net moment's size is 4.00 μB for the 50 atoms, with Yb 0.90 to 0.91 in the atoms' spheres.
The relaxation and the bands in r²SCAN+rVV10 took 18842 s on 60 CPU cores (AMD EPYC), not counting earlier runs of it.
The density of states per eV and atom, smeared by 0.1 eV, against the energy in eV from the valence top. An orbital's share counts only what lies in the atoms' spheres. Energies with no states are left out. Columns: total, F p, Ge s, Ge p, La d, La f, Yb d, Yb f, up, down.
-7.8: 0.02 0.01 0.00 0.00 0.00 0.00 0.00 0.00 0.01 0.01
-7.6: 0.20 0.09 0.06 0.00 0.00 0.00 0.00 0.00 0.10 0.10
-7.4: 0.18 0.08 0.05 0.00 0.00 0.00 0.00 0.00 0.09 0.09
-7.2: 0.01 0.00 0.00 0.00 0.00 0.00 0.00 0.00 0.00 0.01
-6.6: 0.18 0.12 0.00 0.02 0.00 0.00 0.00 0.00 0.09 0.08
-6.4: 0.61 0.42 0.00 0.08 0.00 0.00 0.00 0.00 0.31 0.30
-6.2: 0.91 0.62 0.00 0.12 0.00 0.00 0.01 0.00 0.46 0.45
-6.0: 0.62 0.42 0.00 0.08 0.00 0.00 0.00 0.00 0.30 0.31
-5.8: 0.08 0.05 0.00 0.01 0.00 0.00 0.00 0.00 0.04 0.04
-5.4: 0.01 0.00 0.00 0.00 0.00 0.00 0.00 0.00 0.00 0.00
-5.2: 0.23 0.16 0.00 0.01 0.00 0.00 0.00 0.00 0.13 0.10
-5.0: 0.66 0.46 0.00 0.02 0.00 0.00 0.01 0.00 0.33 0.33
-4.8: 0.82 0.58 0.00 0.01 0.00 0.00 0.01 0.00 0.42 0.41
-4.6: 1.00 0.72 0.00 0.01 0.00 0.00 0.01 0.01 0.50 0.50
-4.4: 1.08 0.79 0.00 0.01 0.01 0.00 0.01 0.01 0.55 0.53
-4.2: 1.16 0.85 0.00 0.01 0.01 0.00 0.01 0.03 0.60 0.56
-4.0: 1.16 0.84 0.00 0.00 0.01 0.00 0.01 0.04 0.60 0.56
-3.8: 1.28 0.94 0.00 0.00 0.00 0.00 0.01 0.06 0.67 0.62
-3.6: 1.43 1.05 0.00 0.00 0.00 0.00 0.01 0.08 0.73 0.69
-3.4: 1.51 1.13 0.00 0.00 0.00 0.00 0.01 0.08 0.76 0.74
-3.2: 1.52 1.15 0.00 0.00 0.00 0.00 0.01 0.09 0.78 0.75
-3.0: 1.56 1.19 0.00 0.00 0.00 0.00 0.01 0.10 0.82 0.74
-2.8: 1.59 1.24 0.00 0.00 0.00 0.00 0.00 0.09 0.79 0.80
-2.6: 1.62 1.27 0.00 0.00 0.00 0.00 0.00 0.10 0.84 0.78
-2.4: 1.38 1.04 0.00 0.00 0.00 0.00 0.00 0.13 0.73 0.65
-2.2: 1.22 0.84 0.00 0.00 0.00 0.00 0.00 0.22 0.65 0.57
-2.0: 0.90 0.34 0.00 0.00 0.00 0.00 0.00 0.49 0.60 0.30
-1.8: 1.45 0.23 0.00 0.00 0.00 0.00 0.00 1.16 1.10 0.35
-1.6: 1.24 0.19 0.00 0.00 0.00 0.00 0.00 1.01 0.69 0.55
-1.4: 0.35 0.05 0.00 0.00 0.00 0.00 0.00 0.29 0.10 0.25
-1.2: 0.02 0.00 0.00 0.00 0.00 0.00 0.00 0.02 0.00 0.02
-1.0: 0.11 0.00 0.00 0.00 0.00 0.00 0.00 0.11 0.00 0.11
-0.8: 0.41 0.01 0.00 0.00 0.00 0.00 0.00 0.39 0.00 0.41
-0.6: 0.58 0.02 0.00 0.00 0.00 0.00 0.00 0.55 0.00 0.58
-0.4: 0.10 0.01 0.00 0.00 0.00 0.00 0.00 0.08 0.01 0.09
-0.2: 0.18 0.06 0.05 0.02 0.00 0.00 0.00 0.01 0.10 0.08
0.0: 0.20 0.06 0.05 0.02 0.00 0.00 0.00 0.01 0.09 0.11
0.2: 0.02 0.00 0.00 0.00 0.00 0.00 0.00 0.01 0.00 0.01
0.4: 0.10 0.00 0.00 0.00 0.00 0.00 0.00 0.10 0.00 0.10
0.6: 0.21 0.01 0.00 0.00 0.00 0.00 0.00 0.20 0.00 0.21
0.8: 0.08 0.00 0.00 0.00 0.00 0.00 0.00 0.08 0.00 0.08
5.0: 0.05 0.00 0.00 0.00 0.00 0.03 0.00 0.00 0.02 0.02
5.2: 0.59 0.02 0.02 0.00 0.00 0.49 0.00 0.00 0.30 0.29
5.4: 0.88 0.03 0.04 0.00 0.01 0.71 0.00 0.00 0.44 0.44
5.6: 0.84 0.05 0.06 0.00 0.01 0.64 0.01 0.00 0.42 0.42
5.8: 0.85 0.06 0.07 0.00 0.01 0.62 0.01 0.00 0.43 0.43
6.0: 0.35 0.06 0.07 0.00 0.01 0.12 0.01 0.00 0.17 0.18
6.2: 0.13 0.02 0.02 0.02 0.01 0.01 0.01 0.00 0.07 0.06
6.4: 0.31 0.04 0.01 0.06 0.02 0.01 0.01 0.00 0.16 0.16
6.6: 0.22 0.03 0.01 0.04 0.03 0.00 0.01 0.00 0.11 0.11
6.8: 0.34 0.03 0.01 0.05 0.07 0.00 0.01 0.00 0.17 0.17
7.0: 0.22 0.02 0.00 0.03 0.06 0.00 0.01 0.00 0.11 0.11
7.2: 0.17 0.01 0.00 0.01 0.05 0.00 0.02 0.00 0.08 0.09
7.4: 0.22 0.02 0.00 0.01 0.02 0.00 0.08 0.00 0.10 0.12
7.6: 0.42 0.03 0.00 0.01 0.02 0.00 0.18 0.00 0.21 0.21
7.8: 0.32 0.03 0.00 0.01 0.02 0.00 0.13 0.00 0.16 0.16
8.0: 0.30 0.03 0.01 0.02 0.06 0.00 0.06 0.00 0.16 0.14
8.2: 0.33 0.03 0.01 0.02 0.09 0.00 0.04 0.00 0.16 0.16
8.4: 0.27 0.02 0.01 0.02 0.08 0.00 0.03 0.00 0.14 0.13
8.6: 0.37 0.03 0.00 0.02 0.08 0.00 0.09 0.00 0.22 0.16
8.8: 0.56 0.04 0.01 0.03 0.07 0.00 0.20 0.00 0.30 0.26
9.0: 0.54 0.05 0.01 0.02 0.06 0.00 0.20 0.00 0.28 0.26
9.2: 0.50 0.05 0.01 0.02 0.07 0.00 0.18 0.00 0.24 0.26
9.4: 0.47 0.05 0.01 0.01 0.06 0.00 0.17 0.00 0.23 0.24
9.6: 0.43 0.05 0.01 0.01 0.04 0.00 0.14 0.00 0.21 0.22
9.8: 0.44 0.05 0.01 0.02 0.06 0.00 0.11 0.00 0.21 0.22
10.0: 0.31 0.04 0.01 0.01 0.04 0.00 0.07 0.00 0.14 0.17
10.2: 0.28 0.04 0.01 0.01 0.02 0.00 0.05 0.00 0.14 0.14
10.4: 0.22 0.03 0.00 0.01 0.01 0.00 0.04 0.00 0.12 0.11
10.6: 0.30 0.04 0.01 0.02 0.01 0.00 0.06 0.00 0.17 0.13
10.8: 0.36 0.05 0.01 0.02 0.01 0.00 0.07 0.00 0.19 0.16
11.0: 0.32 0.04 0.01 0.02 0.01 0.00 0.07 0.00 0.17 0.15
11.2: 0.23 0.03 0.00 0.02 0.01 0.00 0.04 0.00 0.12 0.11

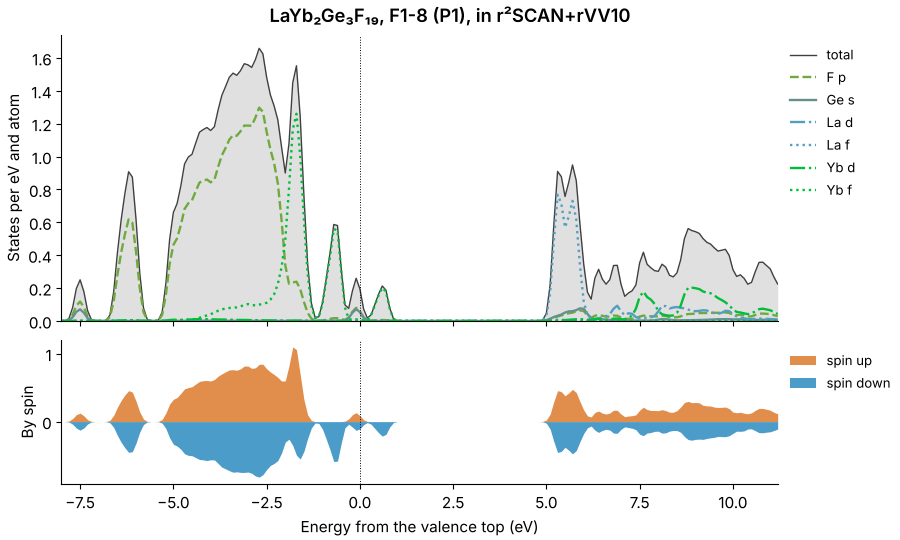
Density of states of F1-8, smeared by 0.1 eV. The gap on the k-mesh is 0.43 eV. The valence top has most weight on F p, and the conduction bottom on Yb f. No bands along a path were calculated for this cell of 50 atoms.

F1-SQS, a special quasirandom structure of polymorph F1, has 50 atoms in the cell that was calculated.
Its relaxation, from the learned potential's structure, with the volume in Å³/atom, the pressure in GPa, the largest force in eV/Å and the energy in meV/atom above the last step's:
14.025 +1.48 0.582 +2.66
13.746 +1.88 0.572 +1.55
13.539 +1.23 0.357 -0.25
13.429 +0.64 0.186 -0.34
13.580 -0.40 0.177 -0.67
13.645 -0.17 0.358 -0.88
13.577 +0.42 0.303 -0.96
13.579 +0.38 0.159 -1.11
13.613 -0.04 0.136 -1.26
13.623 +0.03 0.090 -1.34
13.586 +0.12 0.123 -1.28
13.470 +0.23 0.276 0.00
The relaxation didn't finish. Its last structure:
P1; a 5.252, b 8.653, c 15.733, α 85.5, β 89.7, γ 72.9
La 0.627 0.724 0.006
La 0.317 0.292 0.260
Yb 0.619 0.745 0.507
Yb 0.008 0.967 0.656
Yb 0.363 0.294 0.753
Yb 0.023 0.971 0.155
Ge 0.301 0.383 0.524
Ge 0.691 0.640 0.747
Ge 0.946 0.061 0.900
Ge 0.315 0.349 0.025
Ge 0.660 0.658 0.261
Ge 0.991 0.066 0.411
F 0.942 0.989 0.796
F 0.940 0.741 0.722
F 0.460 0.524 0.774
F 0.212 0.143 0.681
F 0.397 0.534 0.974
F 0.264 0.451 0.634
F 0.956 0.451 0.772
F 0.687 0.189 0.676
F 0.958 0.466 0.005
F 0.931 0.117 0.519
F 0.689 0.915 0.587
F 0.713 0.680 0.856
F 0.692 0.595 0.638
F 0.698 0.962 0.929
F 0.216 0.882 0.927
F 0.419 0.822 0.729
F 0.243 0.804 0.570
F 0.672 0.237 0.861
F 0.181 0.170 0.863
F 0.085 0.036 0.299
F 0.764 0.837 0.235
F 0.574 0.472 0.289
F 0.101 0.205 0.156
F 0.507 0.521 0.493
F 0.307 0.451 0.129
F 0.001 0.548 0.289
F 0.647 0.140 0.181
F 0.002 0.561 0.492
F 0.939 0.124 0.005
F 0.400 0.923 0.093
F 0.595 0.714 0.367
F 0.716 0.597 0.154
F 0.914 0.879 0.427
F 0.340 0.974 0.437
F 0.316 0.761 0.233
F 0.976 0.801 0.072
F 0.651 0.164 0.375
F 0.056 0.260 0.387
La has 7 or 8 F at 2.28–2.48 Å; Yb has 7 or 8 F at 2.11–2.47 Å; Ge has 3 or 6 F at 1.78–1.91 Å.
By those neighbours, no two La share an anion; the Yb polyhedra share corners with one another and form isolated groups and chains; no two Ge share an anion. All the bonds between cations and anions together form a three-dimensional network.

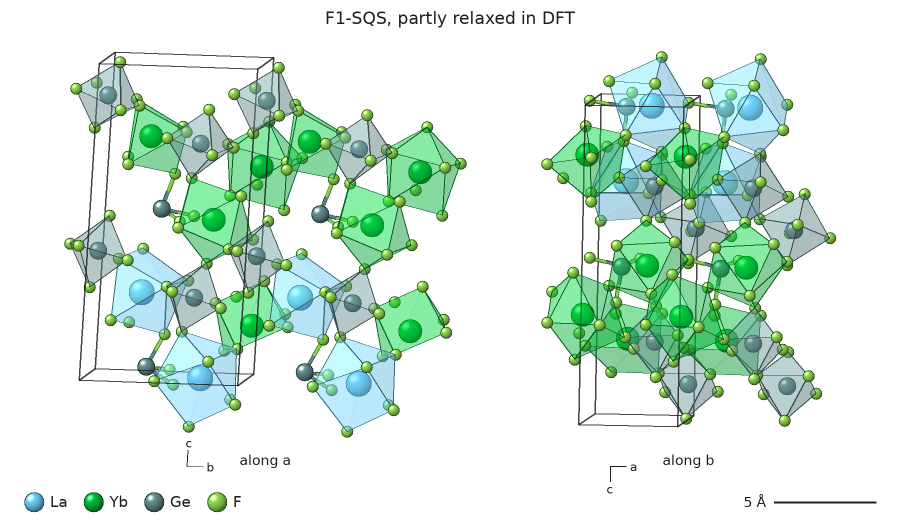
F1-SQS, partly relaxed in DFT, seen along a (left) and along b (right), with its conventional cell outlined. Polyhedra are drawn round La, Yb and Ge where four to nine neighbours enclose it.

Volume 13.62 Å³/atom. Energy +2.4 meV/atom above DFT's lowest, where the learned potential had +2.3 above its own lowest of these.
On the final k-mesh, 3×2×1, the largest force is 0.160 eV/Å.
The gap is 0.36 eV, and direct.
The valence top lies at k = (0.333, 0.000, 0.000) in the calculated cell's axes in the down spin, and is 42% F p, 39% Ge s and 14% Ge p. Its inverse masses along x, y and z are 0.05, 0.01 and 0.01 per electron mass.
The conduction bottom lies at k = (0.333, 0.000, 0.000) in the calculated cell's axes in the down spin, and is 97% Yb f. Its inverse masses along x, y and z are 0.02, 0.01 and -0.01 per electron mass.
The net moment's size is 0.01 μB for the 50 atoms, with Yb -0.91 to 0.90 in the atoms' spheres.
The relaxation and the bands in r²SCAN+rVV10 took 17057 s on 60 CPU cores (AMD EPYC), not counting earlier runs of it.
The density of states per eV and atom, smeared by 0.1 eV, against the energy in eV from the valence top. An orbital's share counts only what lies in the atoms' spheres. Energies with no states are left out. Columns: total, F p, Ge s, Ge p, La d, La f, Yb d, Yb f, up, down.
-7.8: 0.05 0.03 0.01 0.00 0.00 0.00 0.00 0.00 0.02 0.03
-7.6: 0.14 0.07 0.04 0.00 0.00 0.00 0.00 0.00 0.07 0.07
-7.4: 0.06 0.03 0.02 0.00 0.00 0.00 0.00 0.00 0.03 0.03
-7.2: 0.14 0.06 0.04 0.00 0.00 0.00 0.00 0.00 0.07 0.07
-7.0: 0.01 0.00 0.00 0.00 0.00 0.00 0.00 0.00 0.01 0.01
-6.8: 0.03 0.02 0.00 0.00 0.00 0.00 0.00 0.00 0.01 0.01
-6.6: 0.46 0.31 0.00 0.06 0.00 0.00 0.00 0.00 0.23 0.23
-6.4: 0.85 0.58 0.00 0.11 0.00 0.00 0.00 0.00 0.43 0.43
-6.2: 0.83 0.57 0.00 0.11 0.00 0.00 0.00 0.00 0.41 0.42
-6.0: 0.23 0.15 0.00 0.03 0.00 0.00 0.00 0.00 0.11 0.11
-5.4: 0.03 0.02 0.00 0.00 0.00 0.00 0.00 0.00 0.01 0.02
-5.2: 0.38 0.26 0.00 0.01 0.00 0.00 0.00 0.00 0.18 0.19
-5.0: 0.71 0.50 0.00 0.01 0.00 0.00 0.01 0.00 0.36 0.35
-4.8: 1.09 0.78 0.00 0.01 0.01 0.00 0.01 0.01 0.55 0.54
-4.6: 1.07 0.77 0.00 0.01 0.01 0.00 0.01 0.01 0.53 0.53
-4.4: 1.14 0.84 0.00 0.01 0.00 0.00 0.01 0.02 0.57 0.57
-4.2: 1.13 0.83 0.00 0.01 0.00 0.00 0.01 0.03 0.56 0.57
-4.0: 1.16 0.84 0.00 0.00 0.00 0.00 0.01 0.05 0.59 0.57
-3.8: 1.43 1.05 0.00 0.00 0.00 0.00 0.01 0.07 0.72 0.70
-3.6: 1.54 1.16 0.00 0.00 0.00 0.00 0.01 0.07 0.78 0.76
-3.4: 1.51 1.14 0.00 0.00 0.00 0.00 0.01 0.08 0.74 0.76
-3.2: 1.51 1.14 0.00 0.00 0.00 0.00 0.00 0.11 0.74 0.76
-3.0: 1.55 1.21 0.00 0.00 0.00 0.00 0.00 0.08 0.76 0.79
-2.8: 1.66 1.31 0.00 0.00 0.00 0.00 0.00 0.09 0.83 0.83
-2.6: 1.52 1.19 0.00 0.00 0.00 0.00 0.00 0.10 0.77 0.75
-2.4: 1.32 1.00 0.00 0.00 0.00 0.00 0.00 0.13 0.67 0.65
-2.2: 0.86 0.55 0.00 0.00 0.00 0.00 0.00 0.21 0.49 0.38
-2.0: 0.98 0.18 0.00 0.00 0.00 0.00 0.00 0.77 0.58 0.40
-1.8: 1.47 0.19 0.00 0.00 0.00 0.00 0.00 1.25 0.61 0.86
-1.6: 0.89 0.13 0.00 0.00 0.00 0.00 0.00 0.74 0.40 0.50
-1.4: 0.23 0.03 0.00 0.00 0.00 0.00 0.00 0.19 0.14 0.09
-1.2: 0.01 0.00 0.00 0.00 0.00 0.00 0.00 0.01 0.00 0.01
-1.0: 0.18 0.00 0.00 0.00 0.00 0.00 0.00 0.17 0.00 0.17
-0.8: 0.56 0.02 0.00 0.00 0.00 0.00 0.00 0.53 0.22 0.33
-0.6: 0.44 0.01 0.00 0.00 0.00 0.00 0.00 0.41 0.35 0.09
-0.4: 0.03 0.00 0.00 0.00 0.00 0.00 0.00 0.02 0.02 0.01
-0.2: 0.17 0.05 0.05 0.02 0.00 0.00 0.00 0.01 0.08 0.09
0.0: 0.21 0.07 0.06 0.02 0.00 0.00 0.00 0.00 0.11 0.10
0.2: 0.04 0.01 0.01 0.00 0.00 0.00 0.00 0.02 0.01 0.03
0.4: 0.14 0.00 0.00 0.00 0.00 0.00 0.00 0.14 0.03 0.12
0.6: 0.21 0.01 0.00 0.00 0.00 0.00 0.00 0.20 0.15 0.06
0.8: 0.02 0.00 0.00 0.00 0.00 0.00 0.00 0.02 0.02 0.00
4.8: 0.10 0.00 0.00 0.00 0.00 0.08 0.00 0.00 0.05 0.05
5.0: 0.77 0.02 0.02 0.00 0.01 0.68 0.00 0.00 0.39 0.39
5.2: 0.74 0.02 0.03 0.00 0.01 0.62 0.00 0.00 0.37 0.37
5.4: 1.03 0.05 0.05 0.00 0.01 0.83 0.01 0.00 0.52 0.52
5.6: 0.54 0.05 0.05 0.00 0.01 0.36 0.01 0.00 0.27 0.27
5.8: 0.31 0.07 0.09 0.00 0.01 0.05 0.01 0.00 0.15 0.15
6.0: 0.11 0.03 0.03 0.00 0.01 0.01 0.00 0.00 0.06 0.06
6.2: 0.13 0.01 0.00 0.02 0.02 0.00 0.00 0.00 0.06 0.07
6.4: 0.27 0.03 0.01 0.05 0.03 0.00 0.01 0.00 0.14 0.14
6.6: 0.30 0.03 0.01 0.04 0.06 0.00 0.01 0.00 0.15 0.15
6.8: 0.33 0.03 0.01 0.04 0.08 0.00 0.01 0.00 0.16 0.16
7.0: 0.26 0.02 0.01 0.04 0.05 0.00 0.03 0.00 0.13 0.13
7.2: 0.28 0.02 0.00 0.02 0.03 0.00 0.07 0.00 0.14 0.14
7.4: 0.24 0.02 0.00 0.01 0.01 0.00 0.10 0.00 0.12 0.12
7.6: 0.42 0.04 0.00 0.01 0.03 0.00 0.17 0.00 0.21 0.21
7.8: 0.34 0.03 0.00 0.01 0.08 0.00 0.09 0.00 0.17 0.17
8.0: 0.26 0.02 0.01 0.02 0.06 0.00 0.04 0.00 0.13 0.13
8.2: 0.29 0.02 0.01 0.02 0.06 0.00 0.04 0.00 0.15 0.14
8.4: 0.32 0.03 0.01 0.02 0.06 0.00 0.07 0.00 0.17 0.15
8.6: 0.50 0.04 0.00 0.02 0.09 0.00 0.15 0.00 0.24 0.26
8.8: 0.53 0.04 0.01 0.02 0.10 0.00 0.16 0.00 0.27 0.26
9.0: 0.47 0.04 0.01 0.02 0.05 0.00 0.18 0.00 0.23 0.24
9.2: 0.48 0.05 0.01 0.02 0.04 0.00 0.19 0.00 0.24 0.24
9.4: 0.43 0.05 0.01 0.02 0.04 0.00 0.16 0.00 0.20 0.23
9.6: 0.44 0.05 0.01 0.02 0.06 0.00 0.12 0.00 0.24 0.20
9.8: 0.36 0.05 0.01 0.02 0.04 0.00 0.09 0.00 0.18 0.17
10.0: 0.36 0.05 0.01 0.02 0.04 0.00 0.07 0.00 0.18 0.18
10.2: 0.28 0.04 0.01 0.02 0.02 0.00 0.06 0.00 0.14 0.14
10.4: 0.27 0.03 0.01 0.02 0.01 0.00 0.05 0.00 0.13 0.14
10.6: 0.34 0.04 0.01 0.02 0.01 0.00 0.06 0.00 0.17 0.17
10.8: 0.31 0.04 0.01 0.02 0.01 0.00 0.06 0.00 0.16 0.15
11.0: 0.25 0.03 0.00 0.02 0.01 0.00 0.05 0.00 0.13 0.12

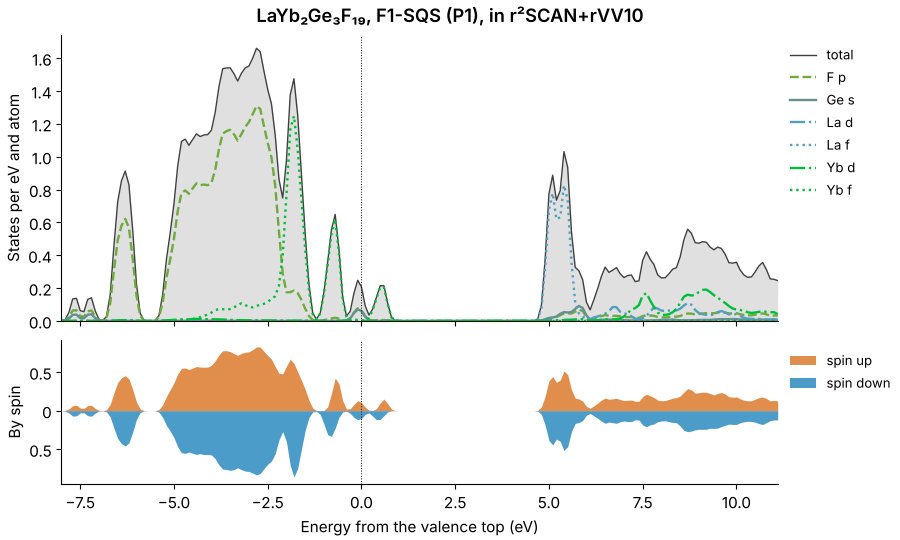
Density of states of F1-SQS, smeared by 0.1 eV. The gap on the k-mesh is 0.36 eV. The valence top has most weight on F p, and the conduction bottom on Yb f. No bands along a path were calculated for this cell of 50 atoms.
